# The orderings of Cs5NaSb2O8 on framework F1

The nominal charges in Cs5NaSb2O8 are Cs +1, Na +1, Sb +5 and O -2. This lists ways in which its elements can be arranged on one framework, each relaxed, atoms and cell together. These energies come from a learned interatomic potential, not from DFT, and are for static structures at zero pressure.

Framework F1 was taken from state S3. In its cell of 32 atoms, Na and Cs share sites, which gives 66 arrangements. With the shared sites taken as alike it has space group P2/c, and 4 symmetry operations map the cell on itself. Symmetry leaves 27 distinct ones, and all were relaxed. In 18 the atoms left the framework as they relaxed.

The mean cell, in Å and degrees: a 8.959, b 9.075, c 8.990, α 90.1, β 90.4, γ 89.7
Its other atoms, in fractional coordinates:
Sb 0.761 0.254 0.499
Sb 0.242 0.742 0.503
Sb 0.759 0.744 0.003
Sb 0.239 0.257 0.995
O 0.291 0.446 0.030
O 0.719 0.562 0.965
O 0.292 0.553 0.472
O 0.711 0.439 0.530
O 0.304 0.202 0.820
O 0.697 0.843 0.863
O 0.301 0.794 0.682
O 0.691 0.149 0.634
O 0.668 0.786 0.157
O 0.314 0.149 0.129
O 0.687 0.205 0.334
O 0.329 0.846 0.373
O 0.957 0.779 0.030
O 0.039 0.233 0.997
O 0.962 0.227 0.501
O 0.040 0.769 0.488
The shared sites:
1 0.495 0.996 0.752
2 0.513 0.001 0.248
3 0.717 0.236 0.996
4 0.279 0.774 0.018
5 0.719 0.765 0.502
6 0.282 0.225 0.485
7 0.993 0.497 0.748
8 0.993 0.010 0.243
9 0.504 0.497 0.253
10 0.487 0.500 0.751
11 0.008 0.505 0.248
12 0.005 0.015 0.749

Each line gives the elements on the shared sites in that order, the space group before relaxing if it isn't P1, the number of arrangements that symmetry makes the same as this one, the relaxed volume in Å³/atom, and the energy in meV per atom above the lowest state of Cs5NaSb2O8 that the search found. 

Cs Cs Na Cs Cs Na Cs Cs Cs Cs Cs Cs, ×2, 24.25, +30.4, left the framework
Cs Cs Cs Cs Cs Cs Cs Na Cs Cs Cs Na, P-1, ×1, 22.39, +2.5, left the framework
Na Na Cs Cs Cs Cs Cs Cs Cs Cs Cs Cs, P-1, ×1, 22.28, 0.0
Na Cs Cs Cs Cs Cs Na Cs Cs Cs Cs Cs, ×2, 23.19, +31.9
Cs Cs Cs Cs Cs Na Na Cs Cs Cs Cs Cs, ×4, 23.79, +37.6, left the framework
Cs Cs Cs Cs Cs Cs Cs Cs Cs Cs Na Na, ×2, 23.31, +32.4, left the framework
Cs Na Cs Cs Cs Na Cs Cs Cs Cs Cs Cs, ×4, 23.16, +13.5, left the framework
Cs Cs Cs Cs Cs Cs Cs Cs Cs Na Cs Na, P2, ×2, 23.17, +32.2, left the framework
Cs Na Cs Cs Cs Cs Na Cs Cs Cs Cs Cs, ×2, 23.63, +41.2, left the framework
Cs Cs Cs Cs Cs Cs Cs Cs Cs Na Na Cs, P2, ×2, 23.18, +31.8, left the framework
Cs Na Na Cs Cs Cs Cs Cs Cs Cs Cs Cs, ×4, 23.19, +20.2
Cs Cs Na Cs Cs Cs Na Cs Cs Cs Cs Cs, ×4, 24.36, +44.9, left the framework
Cs Cs Na Cs Na Cs Cs Cs Cs Cs Cs Cs, ×2, 24.07, +32.9
Cs Cs Cs Cs Cs Cs Cs Cs Na Cs Cs Na, P2, ×2, 23.81, +52.9, left the framework
Cs Cs Cs Cs Cs Cs Na Cs Cs Na Cs Cs, ×2, 22.28, 0.0, left the framework
Cs Na Cs Cs Cs Cs Cs Cs Cs Na Cs Cs, ×2, 22.68, +28.1
Cs Cs Cs Cs Cs Na Cs Cs Cs Cs Cs Na, ×4, 24.18, +49.3, left the framework
Cs Cs Cs Cs Cs Cs Na Cs Cs Cs Na Cs, P-1, ×1, 23.19, +40.3, left the framework
Na Cs Cs Cs Cs Cs Cs Cs Cs Cs Cs Na, ×2, 22.29, +0.1, left the framework
Cs Cs Na Cs Cs Cs Cs Cs Cs Na Cs Cs, ×4, 23.51, +31.0, left the framework
Cs Cs Na Na Cs Cs Cs Cs Cs Cs Cs Cs, P-1, ×2, 24.22, +28.5
Cs Cs Na Cs Cs Cs Cs Cs Cs Cs Cs Na, ×4, 23.79, +47.6
Na Cs Cs Cs Cs Cs Cs Cs Cs Na Cs Cs, ×2, 22.28, 0.0
Cs Cs Cs Cs Cs Na Cs Cs Cs Na Cs Cs, ×4, 23.44, +29.0, left the framework
Cs Cs Cs Cs Cs Cs Na Cs Cs Cs Cs Na, ×2, 23.27, +39.6, left the framework
Cs Cs Cs Cs Cs Cs Cs Cs Na Na Cs Cs, P2/c, ×1, 22.27, +0.1, left the framework
Cs Na Cs Cs Cs Cs Cs Cs Cs Cs Cs Na, ×2, 23.07, +30.9

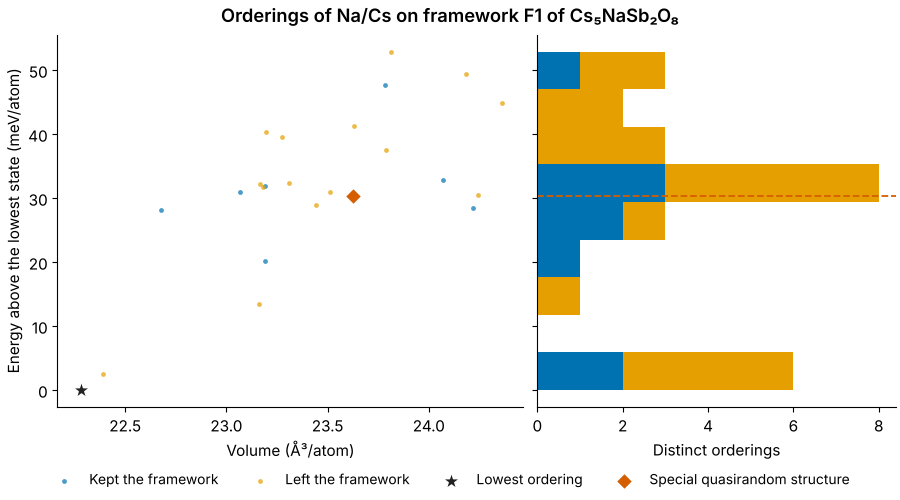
The 27 distinct orderings of Na/Cs in the 32-atom cell of framework F1 lie from 0.0 to +52.9 meV/atom once relaxed. The special quasirandom structure lies at +30.3. The mean over all arrangements is +29.7. In 18 the atoms left the framework.
